# Phonon polaritons: Ba5VSe4N2, polymorph S1

The nominal charges in Ba5VSe4N2 are Ba +2, V +4, Se -2 and N -3.

The modes are from r²SCAN+rVV10 with a Hubbard U of 5.05 eV on V, and the response to a field from HSE06, in our DFT code. The log of the vibrations tells of the spins and the U.

Light and a polar vibration of the same frequency mix into a phonon polariton. Its wave vector is k = 2πν√ε(ν), where ε(ν) is ε∞ plus each mode's S/(ν₀² − ν²). The strengths S follow from the Born charges and the modes, and are printed in the log of the infrared spectrum.

With ε∞ of 5.120, 6.413 and 4.997 along x, y and z, and without damping, these give the following. A dash marks a negative permittivity, at which no wave travels. Only the diagonal is used, which is approximate in a crystal of this low symmetry.

| cm⁻¹ | ε xx | ε yy | ε zz | k/2π along x, y, z's fields (cm⁻¹) |
| --- | --- | --- | --- | --- |
| 10.4 | 13.39 | 13.30 | 14.58 | 38 38 40 |
| 20.4 | 13.62 | 13.47 | 15.10 | 75 75 79 |
| 30.4 | 14.15 | 13.79 | 18.01 | 114 113 129 |
| 40.4 | 14.69 | 14.33 | 17.36 | 155 153 168 |
| 50.4 | 15.27 | 14.87 | 19.45 | 197 194 222 |
| 60.4 | 17.27 | -20.69 | 35.37 | 251 – 359 |
| 70.4 | 20.21 | 25.55 | 29.01 | 316 356 379 |
| 80.4 | 23.03 | 16.48 | -4.04 | 386 326 – |
| 90.4 | 36.02 | 19.81 | 10.04 | 543 402 286 |
| 100.4 | 214.03 | 35.88 | -8.82 | 1469 601 – |
| 110.4 | -65.03 | -15.17 | -73.52 | – – – |
| 120.4 | -60.35 | -0.19 | -28.12 | – – – |
| 130.4 | -11.01 | -215.66 | -12.41 | – – – |
| 140.4 | -3.15 | -10.12 | 0.73 | – – 120 |
| 150.4 | 0.34 | -12.14 | 21.99 | 88 – 705 |
| 160.4 | 1.28 | -3.97 | -4.60 | 182 – – |
| 170.4 | 2.97 | -1.00 | 0.30 | 294 – 94 |
| 180.4 | 4.99 | 0.74 | 2.81 | 403 155 302 |
| 190.4 | 18.12 | 1.87 | 12.32 | 810 260 668 |
| 200.4 | -5.56 | 2.70 | -4.21 | – 329 – |
| 210.4 | 1.25 | 3.24 | 1.25 | 236 378 235 |
| 220.4 | 2.57 | 3.73 | 2.32 | 353 426 336 |
| 230.4 | 3.29 | 4.11 | 2.93 | 418 467 394 |
| 240.4 | 3.83 | 4.45 | 3.38 | 471 507 442 |
| 250.4 | 4.33 | 4.78 | 3.76 | 521 547 486 |
| 260.4 | 4.93 | -62.75 | 4.19 | 578 – 533 |
| 270.4 | 6.20 | 4.97 | 4.98 | 673 603 604 |
| 280.4 | -15.58 | 5.22 | -7.68 | – 641 – |
| 290.4 | 3.01 | 5.43 | 3.18 | 504 677 518 |
| 300.4 | 4.00 | 5.64 | 3.76 | 601 713 583 |
| 310.4 | 4.49 | 5.88 | 4.04 | 658 753 624 |
| 320.4 | 4.89 | 6.28 | 4.22 | 708 803 658 |
| 330.4 | 5.29 | 6.80 | 4.36 | 760 861 690 |
| 340.4 | 5.83 | 10.17 | 4.49 | 822 1085 721 |
| 350.4 | 6.96 | 2.23 | 4.62 | 925 523 753 |
| 360.4 | 3.30 | 4.42 | 4.57 | 655 758 771 |
| 370.4 | 8.72 | 4.96 | 4.85 | 1093 825 816 |
| 380.4 | -64.88 | 5.22 | 2.24 | – 869 570 |
| 390.4 | 0.16 | 5.39 | 4.75 | 158 907 851 |
| 400.4 | 1.98 | 5.52 | 4.58 | 564 940 857 |
| 410.4 | 2.96 | 5.61 | 4.80 | 706 972 899 |
| 420.4 | 3.42 | 5.70 | 4.89 | 778 1004 929 |
| 430.4 | 3.72 | 5.78 | 4.96 | 830 1035 958 |
| 440.4 | 3.92 | 5.86 | 5.02 | 872 1066 987 |
| 450.4 | 4.08 | 5.95 | 5.08 | 910 1098 1015 |
| 460.4 | 4.21 | 6.09 | 5.14 | 945 1136 1044 |
| 470.4 | 4.32 | 6.51 | 5.21 | 977 1200 1074 |
| 480.4 | 4.41 | 4.51 | 5.29 | 1008 1021 1105 |
| 490.4 | 4.49 | 5.59 | 5.42 | 1039 1160 1141 |
| 500.4 | 4.56 | 5.77 | 5.85 | 1069 1202 1211 |
| 510.4 | 4.61 | 5.85 | 4.68 | 1096 1234 1104 |
| 520.4 | 4.67 | 5.90 | 5.15 | 1125 1265 1181 |
| 530.4 | 4.73 | 5.95 | 5.29 | 1154 1293 1220 |
| 540.4 | 4.78 | 5.98 | 5.38 | 1182 1322 1253 |
| 550.4 | 4.83 | 6.01 | 5.46 | 1210 1350 1286 |
| 560.4 | 4.88 | 6.04 | 5.53 | 1239 1377 1318 |
| 570.4 | 4.93 | 6.07 | 5.61 | 1267 1405 1351 |
| 580.4 | 4.99 | 6.09 | 5.69 | 1296 1432 1385 |
| 590.4 | 5.04 | 6.11 | 5.78 | 1325 1460 1420 |
| 600.4 | 5.10 | 6.13 | 5.89 | 1355 1487 1457 |
| 610.4 | 5.16 | 6.16 | 6.00 | 1386 1514 1496 |
| 620.4 | 5.23 | 6.18 | 6.14 | 1418 1542 1538 |
| 630.4 | 5.31 | 6.20 | 6.31 | 1452 1570 1583 |
| 640.4 | 5.40 | 6.22 | 6.52 | 1488 1597 1635 |
| 650.4 | 5.52 | 6.25 | 6.78 | 1527 1626 1694 |
| 660.4 | 5.67 | 6.27 | 7.14 | 1572 1654 1765 |
| 670.4 | 5.88 | 6.31 | 7.65 | 1625 1684 1855 |
| 680.4 | 6.19 | 6.35 | 8.44 | 1693 1714 1977 |
| 690.4 | 6.75 | 6.40 | 9.83 | 1793 1746 2165 |
| 700.4 | 7.98 | 6.47 | 12.96 | 1978 1782 2521 |
| 710.4 | 13.29 | 6.59 | 26.53 | 2589 1824 3659 |
| 720.4 | -7.68 | 6.84 | -27.16 | – 1884 – |
| 730.4 | 1.25 | 7.72 | -4.33 | 816 2029 – |
| 740.4 | 2.75 | 1.55 | -0.49 | 1229 920 – |
| 750.4 | 3.38 | 5.28 | 1.10 | 1380 1724 785 |
| 760.4 | 3.73 | 5.69 | 1.96 | 1468 1814 1065 |
| 770.4 | 3.95 | 5.86 | 2.51 | 1530 1864 1221 |
| 780.4 | 4.10 | 5.95 | 2.89 | 1580 1903 1326 |
| 790.4 | 4.21 | 6.00 | 3.16 | 1622 1937 1406 |
| 800.4 | 4.30 | 6.04 | 3.38 | 1660 1968 1471 |
| 810.4 | 4.37 | 6.07 | 3.54 | 1695 1997 1526 |
| 820.4 | 4.43 | 6.10 | 3.68 | 1727 2026 1574 |
| 830.4 | 4.48 | 6.12 | 3.79 | 1757 2054 1617 |
| 840.4 | 4.52 | 6.13 | 3.89 | 1787 2081 1657 |
| 850.4 | 4.56 | 6.15 | 3.97 | 1815 2109 1694 |
| 860.4 | 4.59 | 6.16 | 4.04 | 1843 2136 1729 |
| 870.4 | 4.62 | 6.17 | 4.10 | 1870 2162 1762 |
| 880.4 | 4.64 | 6.18 | 4.15 | 1897 2189 1794 |
| 890.4 | 4.66 | 6.19 | 4.20 | 1923 2215 1825 |
| 900.4 | 4.68 | 6.20 | 4.24 | 1949 2242 1855 |
| 910.4 | 4.70 | 6.21 | 4.28 | 1974 2268 1884 |
| 920.4 | 4.72 | 6.21 | 4.32 | 1999 2294 1912 |
| 930.4 | 4.73 | 6.22 | 4.35 | 2024 2320 1940 |

Where some of the whole tensor's principal values are negative and others positive the crystal is hyperbolic, and guides light on cones. These are the ranges over which the number of negative values stays the same, leaving out those narrower than 3 cm⁻¹:

| From (cm⁻¹) | To (cm⁻¹) | Signs |
| --- | --- | --- |
| 113 | 120 | one principal value negative |
| 121 | 125 | one principal value negative |
| 134 | 137 | all three negative |
| 139 | 142 | two negative |
| 147 | 152 | two negative |
| 153 | 172 | two negative |
| 192 | 196 | one principal value negative |
| 198 | 213 | one principal value negative |
| 280 | 286 | one principal value negative |
| 345 | 348 | one principal value negative |
| 380 | 391 | one principal value negative |
| 716 | 738 | one principal value negative |
| 740 | 752 | one principal value negative |

A flat face binds a surface polariton near where ε rises through −1, and a small sphere resonates where it rises through −2. Taking each axis as if it were isotropic, and leaving out crossings that lie within 1 cm⁻¹ of a mode with strength along that axis:

| Axis | ε = −1 (cm⁻¹) | ε = −2 (cm⁻¹) |
| --- | --- | --- |
| x | 118, 122, 146, 154, 195, 204, 283, 359, 388, 725 | 118, 122, 143, 195, 282, 387, 724 |
| y | 142, 170, 348, 740 | 142, 167, 347, 739 |
| z | 66, 74, 81, 87, 99, 113, 166, 195, 282, 738 | 65, 74, 81, 86, 98, 113, 137, 164, 195, 281, 735 |

With a break of under 0.5 cm⁻¹ taken as none, the widest band in which ε is under −1 is 124.8–145.8 cm⁻¹ along x, 145.0–170.4 cm⁻¹ along y and 716.4–738.3 cm⁻¹ along z. Such a band can end within 1 cm⁻¹ of a mode, and so at a crossing that the table leaves out.

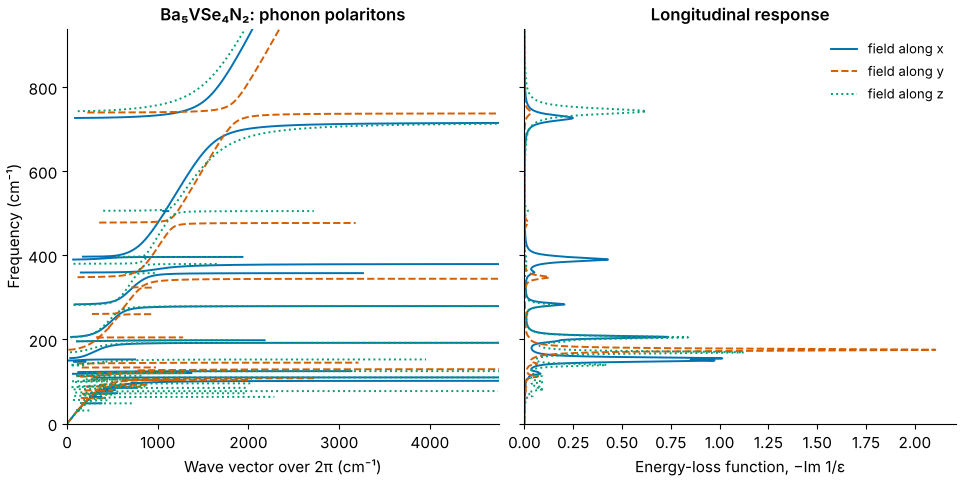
Left: the dispersion of light in polymorph S1 of Ba5VSe4N2, without damping, for a field along each Cartesian axis. No wave travels where a curve is missing. Right: the energy-loss function with the assumed widths, which peaks at the longitudinal frequencies.

The widest ranges over which it is hyperbolic without a break, on a grid with steps of 0.16 cm⁻¹, are 139–175, 716–752 and 198–213 cm⁻¹.
